# Phonon polaritons: Ce2Zn3Te4F6, polymorph S1

The nominal charges in Ce2Zn3Te4F6 are Ce +4, Zn +2, Te -2 and F -1.

The modes are from r²SCAN+rVV10 with a Hubbard U of 3.59 eV on Ce, and the response to a field from HSE06, in our DFT code. The log of the vibrations tells of the spins and the U. In 1 of the 360 displaced cells the energy misses what the forces imply, by 1.8 meV, so the electrons probably settled in another state there. The force constants include those forces, so the modes and all that rests on them are unreliable, and a soft or imaginary one here doesn't show that the structure is unstable. The modes at 25 cm⁻¹ (A) and 26 cm⁻¹ (A) can't be told from zero, as the noise in the force constants is worth up to 45 cm⁻¹ there. Such modes are left out below.

Light and a polar vibration of the same frequency mix into a phonon polariton. Its wave vector is k = 2πν√ε(ν), where ε(ν) is ε∞ plus each mode's S/(ν₀² − ν²). The strengths S follow from the Born charges and the modes, and are printed in the log of the infrared spectrum.

With ε∞ of 5.856, 4.325 and 5.852 along x, y and z, and without damping, these give the following. A dash marks a negative permittivity, at which no wave travels. Only the diagonal is used, which is approximate in a crystal of this low symmetry.

| cm⁻¹ | ε xx | ε yy | ε zz | k/2π along x, y, z's fields (cm⁻¹) |
| --- | --- | --- | --- | --- |
| 5.4 | 11.30 | 8.39 | 11.40 | 18 16 18 |
| 10.4 | 11.33 | 8.41 | 11.42 | 35 30 35 |
| 15.4 | 11.39 | 8.45 | 11.46 | 52 45 52 |
| 20.4 | 11.49 | 8.50 | 11.52 | 69 59 69 |
| 25.4 | 11.66 | 8.59 | 11.62 | 87 74 87 |
| 30.4 | 12.05 | 8.75 | 11.80 | 106 90 104 |
| 35.4 | 9.40 | 9.98 | 13.78 | 109 112 131 |
| 40.4 | 11.90 | 8.77 | 11.69 | 139 120 138 |
| 45.4 | 10.64 | 9.44 | -41.30 | 148 139 – |
| 50.4 | 11.55 | 17.90 | 13.70 | 171 213 187 |
| 55.4 | 12.24 | 9.27 | 14.42 | 194 169 210 |
| 60.4 | 9.99 | 5.54 | 11.86 | 191 142 208 |
| 65.4 | 13.71 | 7.45 | 10.22 | 242 178 209 |
| 70.4 | 14.32 | 9.20 | 11.20 | 266 214 236 |
| 75.4 | 4.69 | 8.32 | 13.39 | 163 218 276 |
| 80.4 | 11.25 | 8.55 | 12.18 | 270 235 281 |
| 85.4 | 12.78 | 9.01 | 12.07 | 305 256 297 |
| 90.4 | 11.66 | 8.66 | 12.06 | 309 266 314 |
| 95.4 | 13.04 | 8.36 | 13.10 | 344 276 345 |
| 100.4 | 13.37 | 9.79 | 11.57 | 367 314 342 |
| 105.4 | 15.37 | 11.31 | 12.96 | 413 354 379 |
| 110.4 | 16.58 | -6.10 | 9.78 | 450 – 345 |
| 115.4 | 12.30 | 7.35 | 11.39 | 405 313 390 |
| 120.4 | 19.71 | 8.56 | 14.00 | 535 352 451 |
| 125.4 | 17.47 | 8.73 | 17.55 | 524 371 525 |
| 130.4 | 21.41 | 9.57 | 14.36 | 603 403 494 |
| 135.4 | -4.98 | -1.92 | -10.04 | – – – |
| 140.4 | 10.20 | 10.27 | 15.50 | 448 450 553 |
| 145.4 | -19.92 | 13.36 | 19.26 | – 532 638 |
| 150.4 | 15.03 | 24.28 | 25.63 | 583 741 761 |
| 155.4 | -6.54 | 20.67 | 33.19 | – 706 895 |
| 160.4 | 8.71 | 16.86 | 27.27 | 473 659 838 |
| 165.4 | -13.05 | 17.09 | 28.56 | – 684 884 |
| 170.4 | 75.66 | 25.44 | 148.10 | 1482 860 2074 |
| 175.4 | 9.71 | 1.47 | -59.13 | 547 212 – |
| 180.4 | 18.92 | 12.90 | 12.57 | 785 648 640 |
| 185.4 | 2.89 | -10.51 | 235.35 | 315 – 2844 |
| 190.4 | 15.05 | 5.16 | 16.93 | 739 433 783 |
| 195.4 | 10.02 | 8.07 | 10.76 | 618 555 641 |
| 200.4 | 48.91 | 32.15 | 63.62 | 1401 1136 1598 |
| 205.4 | 32.09 | 12.99 | 31.46 | 1164 740 1152 |
| 210.4 | 4.16 | -68.01 | -179.82 | 429 – – |
| 215.4 | 0.57 | 58.88 | 209.86 | 162 1653 3120 |
| 220.4 | -31.35 | -2.91 | -36.95 | – – – |
| 225.4 | 5.24 | 2.96 | -13.85 | 516 388 – |
| 230.4 | 23.17 | 7.84 | 9.31 | 1109 645 703 |
| 235.4 | -24.23 | 5.24 | -5.59 | – 539 – |
| 240.4 | -5.12 | 7.79 | 6.34 | – 671 605 |
| 245.4 | 15.52 | 9.97 | 2.91 | 967 775 419 |
| 250.4 | -5.47 | 10.64 | -0.76 | – 817 – |
| 255.4 | 0.60 | 14.08 | -1.75 | 199 958 – |
| 260.4 | 3.25 | 23.85 | 4.87 | 470 1272 575 |
| 265.4 | 6.27 | 202.04 | 31.38 | 664 3772 1487 |
| 270.4 | 33.81 | 838.94 | 50.17 | 1572 7832 1915 |
| 275.4 | 19.56 | -22.34 | 1.05 | 1218 – 282 |
| 280.4 | 5.61 | -2.19 | 4.66 | 664 – 605 |
| 285.4 | 6.81 | -10.19 | -130.34 | 745 – – |
| 290.4 | -16.40 | -14.40 | -67.19 | – – – |
| 295.4 | 6.24 | 1.67 | -0.04 | 738 382 – |
| 300.4 | -3.92 | 8.61 | 5.85 | – 881 726 |
| 305.4 | -2.10 | 48.71 | 2.83 | – 2131 514 |
| 310.4 | -0.13 | -9.76 | -0.29 | – – – |
| 315.4 | 0.75 | -2.73 | 2.65 | 273 – 513 |
| 320.4 | 1.38 | -0.71 | 1.00 | 377 – 321 |
| 325.4 | 2.65 | -3.10 | 5.68 | 529 – 776 |
| 330.4 | 2.36 | -0.71 | 1.50 | 508 – 404 |
| 335.4 | 1.55 | 0.42 | 2.09 | 418 218 485 |
| 340.4 | 2.33 | 7.24 | 2.53 | 520 916 541 |
| 345.4 | 2.71 | 1.26 | 2.94 | 569 388 592 |
| 350.4 | 2.78 | 2.44 | 3.53 | 584 547 658 |
| 355.4 | 3.03 | 6.79 | 5.91 | 618 926 864 |
| 360.4 | 3.22 | -2.00 | 1.10 | 647 – 378 |
| 365.4 | 3.42 | 0.50 | 2.48 | 675 258 575 |
| 370.4 | 4.75 | 1.29 | 2.92 | 807 420 633 |
| 375.4 | 3.50 | 1.79 | 3.19 | 702 503 671 |
| 380.4 | 3.68 | 2.28 | 3.42 | 729 575 704 |
| 385.4 | 3.86 | 3.18 | 3.71 | 758 687 743 |
| 390.4 | 3.47 | 0.03 | 3.16 | 727 70 694 |
| 395.4 | 3.86 | 2.18 | 3.68 | 776 583 759 |
| 400.4 | 3.98 | 2.88 | 3.88 | 798 680 788 |
| 405.4 | 0.06 | -29.48 | 4.00 | 101 – 811 |
| 410.4 | 4.13 | 3.33 | 4.32 | 834 749 853 |
| 415.4 | 5.17 | 420.61 | 111.39 | 945 8519 4384 |
| 420.4 | 4.21 | 4.09 | 4.74 | 862 850 916 |
| 425.4 | 4.41 | 2732.56 | 1009.07 | 893 22237 13513 |
| 430.4 | 4.35 | -0.28 | 3.14 | 898 – 762 |
| 435.4 | 4.41 | 1.13 | 3.68 | 914 464 835 |
| 440.4 | 4.45 | 1.67 | 3.90 | 930 569 869 |
| 445.4 | 4.50 | 1.97 | 4.03 | 945 626 894 |
| 450.4 | 4.54 | 2.18 | 4.13 | 960 665 916 |
| 455.4 | 4.58 | 2.34 | 4.21 | 975 696 935 |
| 460.4 | 4.62 | 2.46 | 4.28 | 990 723 953 |
| 465.4 | 4.66 | 2.57 | 4.34 | 1005 746 970 |
| 470.4 | 4.69 | 2.66 | 4.40 | 1019 767 986 |
| 475.4 | 4.73 | 2.73 | 4.45 | 1034 786 1003 |
| 480.4 | 4.76 | 2.80 | 4.49 | 1048 804 1018 |
| 485.4 | 4.79 | 2.87 | 4.54 | 1062 822 1034 |
| 490.4 | 4.82 | 2.92 | 4.58 | 1076 838 1049 |
| 495.4 | 4.84 | 2.97 | 4.61 | 1090 854 1064 |
| 500.4 | 4.87 | 3.02 | 4.65 | 1104 870 1079 |
| 505.4 | 4.90 | 3.07 | 4.68 | 1118 885 1093 |
| 510.4 | 4.92 | 3.11 | 4.71 | 1132 900 1108 |
| 515.4 | 4.94 | 3.15 | 4.74 | 1146 914 1122 |
| 520.4 | 4.96 | 3.18 | 4.77 | 1160 929 1137 |
| 525.4 | 4.99 | 3.22 | 4.80 | 1173 943 1151 |
| 530.4 | 5.01 | 3.25 | 4.82 | 1187 956 1165 |
| 535.4 | 5.03 | 3.28 | 4.85 | 1200 970 1179 |
| 540.4 | 5.05 | 3.31 | 4.87 | 1214 983 1193 |

Where some of the whole tensor's principal values are negative and others positive the crystal is hyperbolic, and guides light on cones. These are the ranges over which the number of negative values stays the same, leaving out those narrower than 3 cm⁻¹:

| From (cm⁻¹) | To (cm⁻¹) | Signs |
| --- | --- | --- |
| 216 | 220 | one principal value negative |
| 224 | 230 | one principal value negative |
| 234 | 239 | two negative |
| 255 | 258 | one principal value negative |
| 301 | 305 | two negative |
| 307 | 311 | two negative |
| 311 | 316 | one principal value negative |
| 317 | 321 | one principal value negative |
| 327 | 333 | one principal value negative |
| 357 | 368 | one principal value negative |
| 425 | 434 | one principal value negative |

A flat face binds a surface polariton near where ε rises through −1, and a small sphere resonates where it rises through −2. Taking each axis as if it were isotropic, and leaving out crossings that lie within 1 cm⁻¹ of a mode with strength along that axis:

| Axis | ε = −1 (cm⁻¹) | ε = −2 (cm⁻¹) |
| --- | --- | --- |
| x | 253, 294, 307 | 166, 215, 221, 252, 294, 303 |
| y | 214, 289, 293, 320, 329, 361, 429 | 213, 289, 292, 319, 360, 428 |
| z | 214, 238, 250, 267, 295, 304, 309, 359 | 214, 237, 250, 254, 267, 273, 294, 304, 308, 359 |

With a break of under 0.5 cm⁻¹ taken as none, the widest band in which ε is under −1 is 296.5–304.6 cm⁻¹ along x, 306.2–320.1 cm⁻¹ along y and 215.7–229.0 cm⁻¹ along z. Such a band can end within 1 cm⁻¹ of a mode, and so at a crossing that the table leaves out.

Along z the end at 229.0 cm⁻¹ is only a weak mode's break. With breaks of under 2 cm⁻¹ passed over, as a little damping would close them, the band goes on to 238 cm⁻¹.

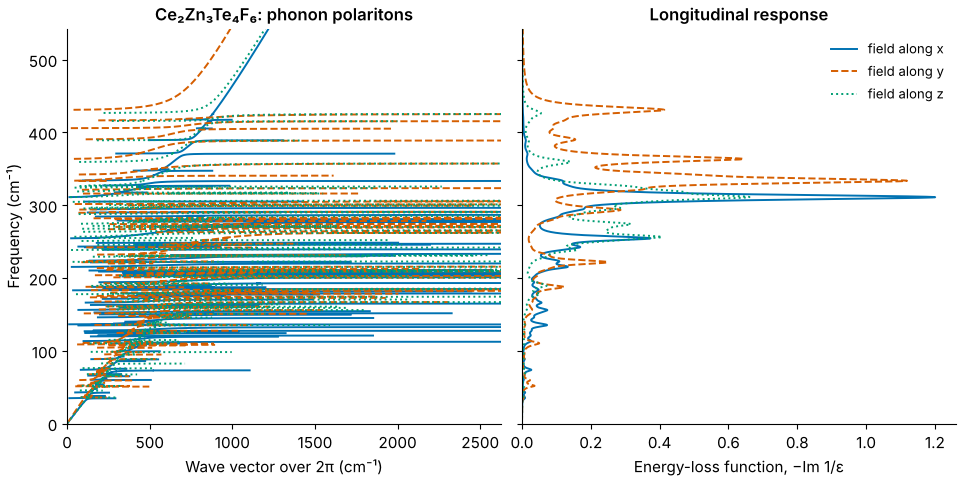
Left: the dispersion of light in polymorph S1 of Ce2Zn3Te4F6, without damping, for a field along each Cartesian axis. No wave travels where a curve is missing. Right: the energy-loss function with the assumed widths, which peaks at the longitudinal frequencies.

The widest ranges over which it is hyperbolic without a break, on a grid with steps of 0.09 cm⁻¹, are 274–287, 324–336 and 357–368 cm⁻¹.

## Warnings and later runs

These are from the report's output for this calculation, and apply here too.

warning: in 1 of 360 displaced cells the energy misses what the forces imply, by 1.8 meV, probably in another electronic state; so these modes are unreliable, and a soft or imaginary one isn't proof of an instability
